# The electronic structure of LiAgH2O2, state by state (part 1 of 2)

The nominal charges in LiAgH2O2 are Li +1, Ag +1, H +1 and O -2. A search with a learned interatomic potential found its low states, of which a few were chosen to stand for the rest. The states were relaxed in DFT (VASP 6.6.1, r²SCAN+rVV10, PAW, a cutoff of 600 eV, no spin-orbit coupling and no U), keeping their symmetry. They were picked by the potential's energies, as the lowest states of the close polymorphs and of some unlike ones, with samples of the orderings, so some low states are left out. The relaxations used a coarser k-mesh than the final energies and bands. A structure is given by its space group, its conventional cell in Å and degrees, and one atom of each site, with its Wyckoff position and fractional coordinates. Wave vectors and meshes refer to the primitive cell that was calculated, which isn't always the one printed. An atom's neighbours are those within 1.2 times the distance of its nearest, with each distance scaled by the two atoms' covalent radii, and any within the sum of those radii.

F1-1, one ordering of polymorph S1, has 36 atoms in the cell that was calculated.
Its relaxation, from the learned potential's structure, with the volume in Å³/atom, the pressure in GPa, the largest force in eV/Å and the energy in meV/atom above the last step's:
9.580 -0.24 0.026 -0.03
9.390 +0.61 0.049 +0.39
9.562 -0.15 0.029 0.00
Relaxed:
P-1; a 3.122, b 5.499, c 20.221, α 89.0, β 88.5, γ 82.8
Li 2i 0.583 0.979 0.296
Li 2i 0.415 0.349 0.372
Li 2i 0.093 0.816 0.962
Ag 1g 0.000 0.500 0.500
Ag 2i 0.450 0.321 0.171
Ag 2i 0.042 0.841 0.163
Ag 1f 0.500 0.000 0.500
H 2i 0.237 0.653 0.273
H 2i 0.177 0.946 0.390
H 2i 0.808 0.383 0.277
H 2i 0.748 0.680 0.393
H 2i 0.748 0.489 0.939
H 2i 0.687 0.779 0.056
O 2i 0.527 0.327 0.274
O 2i 0.458 0.000 0.395
O 2i 0.119 0.823 0.266
O 2i 0.879 0.511 0.399
O 2i 0.033 0.165 0.940
O 2i 0.628 0.660 0.932
Li has 4 O at 1.87–2.04 Å; Ag has 2 O at 2.08–2.13 Å; H has 1 O at 0.97 Å.
By those neighbours, the Li polyhedra share corners and edges with one another and form chains; no two Ag share an anion; no two H share an anion. All the bonds between cations and anions together form a three-dimensional network.

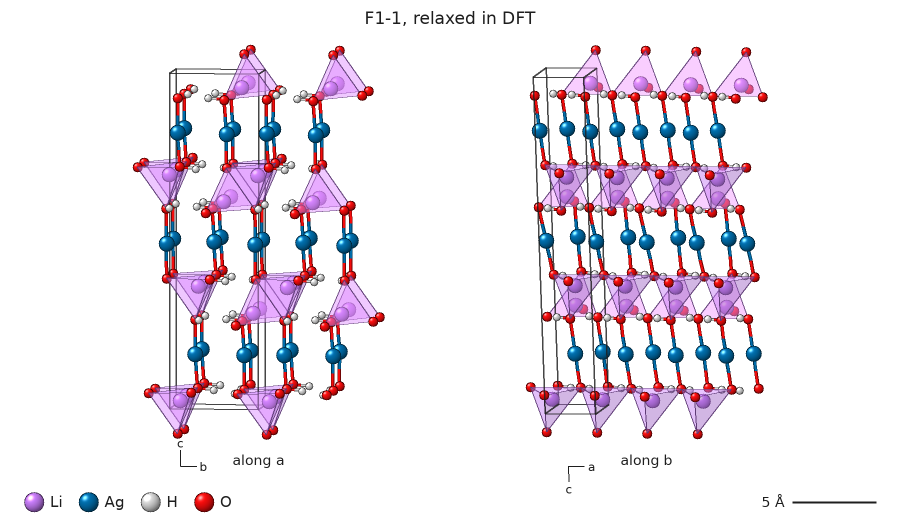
F1-1, relaxed in DFT, seen along a (left) and along b (right), with its conventional cell outlined. Polyhedra are drawn round Li.

Volume 9.56 Å³/atom. Energy +6.1 meV/atom above DFT's lowest, where the learned potential had +1.8 above its own lowest of these.
On the final k-mesh, 8×4×1, the largest force is 0.031 eV/Å.
The gap is 1.86 eV, and the smallest direct one 2.11 eV.
The valence top lies at k = (0.500, 0.500, 0.000) in the calculated cell's axes, and is 60% Ag d, 35% O p and 4% Ag s. Its inverse masses along x, y and z are 1.46, 0.86 and 0.59 per electron mass.
The conduction bottom lies at k = (0.000, 0.000, 0.000) in the calculated cell's axes, and is 46% Ag d, 21% O p, 17% O s and 10% Ag s. Its inverse masses along x, y and z are 0.86, 0.76 and 3.01 per electron mass.
The relaxation and the bands in r²SCAN+rVV10 took 825 s on 60 CPU cores (Intel(R) Xeon(R) Processor), not counting earlier runs of it.
In our DFT code, on that code's own k-mesh, r²SCAN without rVV10 gives a gap of 2.00 eV and the hybrid with 24.9% exact exchange 3.98 eV. That share is 1/ε∞, with ε∞ = 4.01 from r²SCAN's linear response for S2, since this one's own ε∞ wasn't calculated. Adding the shift gives 3.84 eV.
The density of states per eV and atom, smeared by 0.1 eV, against the energy in eV from the valence top. An orbital's share counts only what lies in the atoms' spheres. Energies with no states are left out. Columns: total, H s, O p, Ag d.
-7.8: 0.04 0.01 0.02 0.00
-7.6: 0.15 0.03 0.07 0.01
-7.4: 0.23 0.04 0.11 0.01
-7.2: 0.21 0.04 0.10 0.01
-7.0: 0.25 0.04 0.12 0.02
-6.8: 0.42 0.07 0.21 0.03
-6.6: 0.51 0.08 0.26 0.04
-6.4: 0.54 0.09 0.28 0.04
-6.2: 0.42 0.07 0.23 0.03
-6.0: 0.29 0.05 0.16 0.02
-5.8: 0.18 0.03 0.11 0.01
-5.6: 0.07 0.01 0.04 0.00
-5.4: 0.03 0.00 0.01 0.00
-5.2: 0.17 0.00 0.07 0.04
-5.0: 0.40 0.00 0.16 0.12
-4.8: 0.71 0.01 0.28 0.24
-4.6: 0.36 0.01 0.14 0.12
-4.4: 0.17 0.00 0.04 0.08
-4.2: 0.69 0.00 0.09 0.39
-4.0: 1.04 0.01 0.19 0.55
-3.8: 1.04 0.01 0.21 0.57
-3.6: 0.97 0.01 0.23 0.51
-3.4: 0.84 0.01 0.21 0.43
-3.2: 0.93 0.01 0.22 0.51
-3.0: 0.94 0.01 0.24 0.50
-2.8: 0.99 0.01 0.29 0.50
-2.6: 0.88 0.00 0.28 0.42
-2.4: 0.67 0.00 0.24 0.29
-2.2: 0.67 0.00 0.26 0.26
-2.0: 0.63 0.00 0.27 0.22
-1.8: 0.72 0.00 0.33 0.25
-1.6: 0.69 0.00 0.33 0.23
-1.4: 0.40 0.00 0.18 0.13
-1.2: 0.22 0.00 0.08 0.08
-1.0: 0.15 0.00 0.04 0.07
-0.8: 0.12 0.00 0.03 0.06
-0.6: 0.18 0.00 0.04 0.09
-0.4: 0.23 0.00 0.06 0.12
-0.2: 0.12 0.00 0.03 0.07
0.0: 0.02 0.00 0.01 0.01
1.8: 0.01 0.00 0.00 0.00
2.0: 0.03 0.00 0.00 0.01
2.2: 0.04 0.00 0.01 0.01
2.4: 0.04 0.00 0.01 0.01
2.6: 0.09 0.00 0.02 0.02
2.8: 0.19 0.00 0.05 0.04
3.0: 0.25 0.00 0.06 0.05
3.2: 0.23 0.00 0.04 0.03
3.4: 0.21 0.00 0.03 0.02
3.6: 0.10 0.00 0.01 0.01
3.8: 0.12 0.00 0.01 0.01
4.0: 0.11 0.00 0.01 0.01
4.2: 0.09 0.00 0.01 0.01
4.4: 0.02 0.00 0.00 0.00
4.6: 0.03 0.00 0.00 0.00
4.8: 0.08 0.00 0.01 0.00
5.0: 0.07 0.00 0.01 0.00
5.2: 0.03 0.00 0.00 0.00
5.4: 0.05 0.00 0.01 0.00
5.6: 0.09 0.00 0.01 0.01
5.8: 0.04 0.00 0.01 0.00
6.0: 0.08 0.00 0.01 0.00
6.2: 0.15 0.00 0.02 0.01
6.4: 0.15 0.00 0.02 0.01
6.6: 0.12 0.00 0.02 0.01
6.8: 0.13 0.00 0.02 0.01
7.0: 0.22 0.01 0.03 0.01
7.2: 0.16 0.00 0.02 0.01
7.4: 0.18 0.00 0.02 0.01
7.6: 0.15 0.00 0.02 0.01
7.8: 0.17 0.00 0.02 0.01
8.0: 0.18 0.00 0.02 0.01
8.2: 0.22 0.00 0.03 0.01
8.4: 0.25 0.00 0.03 0.01
8.6: 0.25 0.01 0.03 0.01
8.8: 0.28 0.00 0.03 0.01
9.0: 0.24 0.00 0.03 0.01
9.2: 0.22 0.00 0.03 0.01
9.4: 0.31 0.01 0.05 0.01
9.6: 0.27 0.01 0.05 0.01
9.8: 0.32 0.01 0.05 0.01
10.0: 0.33 0.01 0.05 0.01
10.2: 0.30 0.01 0.04 0.01
10.4: 0.21 0.01 0.03 0.01
10.6: 0.30 0.01 0.04 0.01
10.8: 0.29 0.01 0.03 0.01
11.0: 0.17 0.01 0.02 0.01
11.2: 0.21 0.01 0.02 0.01
11.4: 0.27 0.01 0.02 0.01
11.6: 0.27 0.01 0.02 0.01
11.8: 0.26 0.01 0.02 0.01
12.0: 0.34 0.01 0.03 0.01
12.2: 0.25 0.01 0.02 0.01
12.4: 0.24 0.01 0.02 0.01
12.6: 0.29 0.01 0.03 0.01
12.8: 0.31 0.01 0.03 0.01
13.0: 0.30 0.01 0.03 0.01

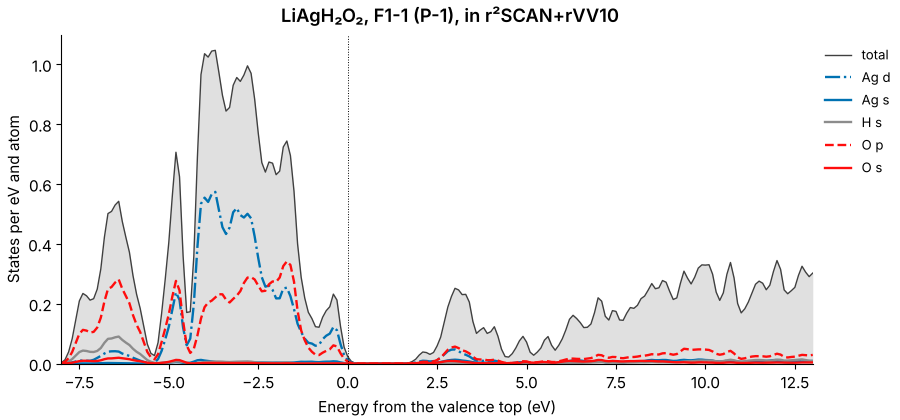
Density of states of F1-1, smeared by 0.1 eV. The gap on the k-mesh is 1.86 eV. The valence top has most weight on Ag d, and the conduction bottom on Ag d. No bands along a path were calculated for this cell of 36 atoms.

F1-2, an ordering of polymorph S1, has 36 atoms in the cell that was calculated.
Its relaxation, from the learned potential's structure, with the volume in Å³/atom, the pressure in GPa, the largest force in eV/Å and the energy in meV/atom above the last step's:
9.579 -0.21 0.021 -0.02
9.388 +0.68 0.029 +0.42
9.562 -0.21 0.022 -0.02
9.528 +0.04 0.025 0.00
Relaxed:
P-1; a 3.117, b 5.488, c 20.214, α 88.9, β 88.5, γ 82.9
Li 2i 0.586 0.652 0.128
Li 2i 0.419 0.020 0.204
Li 2i 0.911 0.184 0.538
Ag 2i 0.960 0.160 0.337
Ag 1d 0.500 0.000 0.000
Ag 1c 0.000 0.500 0.000
Ag 2i 0.455 0.322 0.671
H 2i 0.253 0.320 0.107
H 2i 0.191 0.616 0.222
H 2i 0.824 0.056 0.109
H 2i 0.764 0.347 0.227
H 2i 0.313 0.222 0.444
H 2i 0.745 0.490 0.439
O 2i 0.543 0.001 0.105
O 2i 0.472 0.673 0.226
O 2i 0.121 0.489 0.101
O 2i 0.885 0.177 0.234
O 2i 0.623 0.660 0.431
O 2i 0.031 0.166 0.441
Li has 4 O at 1.87–2.04 Å; Ag has 2 O at 2.08–2.13 Å; H has 1 O at 0.97–0.98 Å.
By those neighbours, the Li polyhedra share corners and edges with one another and form chains; no two Ag share an anion; no two H share an anion. All the bonds between cations and anions together form a three-dimensional network.

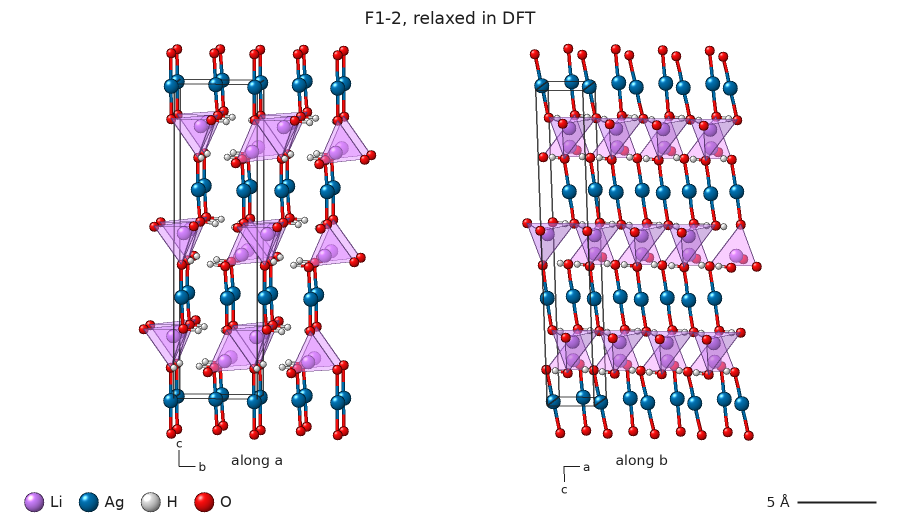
F1-2, relaxed in DFT, seen along a (left) and along b (right), with its conventional cell outlined. Polyhedra are drawn round Li.

Volume 9.53 Å³/atom. Energy +6.1 meV/atom above DFT's lowest, where the learned potential had +1.8 above its own lowest of these.
On the final k-mesh, 8×4×1, the largest force is 0.024 eV/Å.
The gap is 1.86 eV, and the smallest direct one 2.12 eV.
The valence top lies at k = (0.500, 0.500, 0.000) in the calculated cell's axes, and is 60% Ag d, 35% O p and 4% Ag s. Its inverse masses along x, y and z are 1.48, 0.87 and 0.62 per electron mass.
The conduction bottom lies at k = (0.000, 0.000, 0.000) in the calculated cell's axes, and is 46% Ag d, 21% O p, 17% O s and 10% Ag s. Its inverse masses along x, y and z are 0.86, 0.74 and 3.02 per electron mass.
The relaxation and the bands in r²SCAN+rVV10 took 707 s on 60 CPU cores (Intel(R) Xeon(R) Processor), not counting earlier runs of it.
In our DFT code, on that code's own k-mesh, r²SCAN without rVV10 gives a gap of 2.00 eV and the hybrid with 24.9% exact exchange 3.98 eV. That share is 1/ε∞, with ε∞ = 4.01 from r²SCAN's linear response for S2, since this one's own ε∞ wasn't calculated. Adding the shift gives 3.84 eV.
The density of states per eV and atom, smeared by 0.1 eV, against the energy in eV from the valence top. An orbital's share counts only what lies in the atoms' spheres. Energies with no states are left out. Columns: total, H s, O p, Ag d.
-7.8: 0.05 0.01 0.02 0.00
-7.6: 0.16 0.03 0.07 0.01
-7.4: 0.23 0.04 0.11 0.01
-7.2: 0.21 0.04 0.10 0.01
-7.0: 0.25 0.04 0.12 0.02
-6.8: 0.43 0.07 0.21 0.03
-6.6: 0.51 0.08 0.26 0.04
-6.4: 0.54 0.09 0.28 0.04
-6.2: 0.42 0.07 0.22 0.03
-6.0: 0.29 0.05 0.16 0.02
-5.8: 0.18 0.03 0.10 0.01
-5.6: 0.06 0.01 0.04 0.00
-5.4: 0.03 0.00 0.02 0.00
-5.2: 0.18 0.00 0.08 0.05
-5.0: 0.42 0.00 0.17 0.13
-4.8: 0.71 0.01 0.28 0.24
-4.6: 0.33 0.00 0.13 0.11
-4.4: 0.19 0.00 0.04 0.09
-4.2: 0.72 0.00 0.10 0.41
-4.0: 1.03 0.01 0.19 0.55
-3.8: 1.05 0.01 0.21 0.57
-3.6: 0.95 0.01 0.23 0.50
-3.4: 0.84 0.01 0.21 0.43
-3.2: 0.94 0.01 0.22 0.51
-3.0: 0.95 0.01 0.25 0.50
-2.8: 0.99 0.01 0.29 0.50
-2.6: 0.87 0.00 0.28 0.42
-2.4: 0.67 0.00 0.24 0.29
-2.2: 0.67 0.00 0.26 0.26
-2.0: 0.63 0.00 0.27 0.22
-1.8: 0.73 0.00 0.33 0.25
-1.6: 0.69 0.00 0.33 0.22
-1.4: 0.40 0.00 0.17 0.13
-1.2: 0.21 0.00 0.08 0.08
-1.0: 0.15 0.00 0.04 0.07
-0.8: 0.12 0.00 0.03 0.06
-0.6: 0.18 0.00 0.04 0.09
-0.4: 0.23 0.00 0.06 0.12
-0.2: 0.12 0.00 0.03 0.06
0.0: 0.02 0.00 0.01 0.01
1.8: 0.01 0.00 0.00 0.00
2.0: 0.03 0.00 0.00 0.01
2.2: 0.04 0.00 0.01 0.01
2.4: 0.04 0.00 0.01 0.01
2.6: 0.09 0.00 0.02 0.02
2.8: 0.19 0.00 0.05 0.04
3.0: 0.25 0.00 0.06 0.05
3.2: 0.23 0.00 0.05 0.03
3.4: 0.21 0.00 0.03 0.02
3.6: 0.10 0.00 0.01 0.01
3.8: 0.12 0.00 0.01 0.01
4.0: 0.11 0.00 0.01 0.01
4.2: 0.09 0.00 0.01 0.01
4.4: 0.02 0.00 0.00 0.00
4.6: 0.04 0.00 0.00 0.00
4.8: 0.07 0.00 0.01 0.00
5.0: 0.07 0.00 0.01 0.00
5.2: 0.03 0.00 0.00 0.00
5.4: 0.05 0.00 0.01 0.00
5.6: 0.09 0.00 0.01 0.01
5.8: 0.04 0.00 0.00 0.00
6.0: 0.08 0.00 0.01 0.00
6.2: 0.14 0.00 0.02 0.01
6.4: 0.16 0.00 0.02 0.01
6.6: 0.13 0.00 0.02 0.01
6.8: 0.13 0.00 0.02 0.01
7.0: 0.21 0.01 0.03 0.01
7.2: 0.16 0.00 0.02 0.01
7.4: 0.18 0.00 0.02 0.01
7.6: 0.15 0.00 0.02 0.01
7.8: 0.16 0.00 0.02 0.01
8.0: 0.19 0.00 0.02 0.01
8.2: 0.21 0.00 0.03 0.01
8.4: 0.24 0.00 0.03 0.01
8.6: 0.25 0.01 0.03 0.01
8.8: 0.27 0.00 0.03 0.01
9.0: 0.25 0.00 0.03 0.01
9.2: 0.22 0.00 0.03 0.01
9.4: 0.31 0.01 0.05 0.01
9.6: 0.27 0.01 0.05 0.01
9.8: 0.32 0.01 0.05 0.01
10.0: 0.33 0.01 0.05 0.01
10.2: 0.30 0.01 0.04 0.01
10.4: 0.21 0.01 0.03 0.01
10.6: 0.29 0.01 0.04 0.01
10.8: 0.29 0.01 0.04 0.01
11.0: 0.17 0.01 0.02 0.01
11.2: 0.20 0.01 0.02 0.01
11.4: 0.26 0.01 0.02 0.01
11.6: 0.27 0.01 0.02 0.01
11.8: 0.26 0.01 0.02 0.01
12.0: 0.34 0.01 0.03 0.01
12.2: 0.26 0.01 0.02 0.01
12.4: 0.24 0.01 0.02 0.01
12.6: 0.28 0.01 0.03 0.01
12.8: 0.32 0.01 0.03 0.01
13.0: 0.29 0.01 0.03 0.01

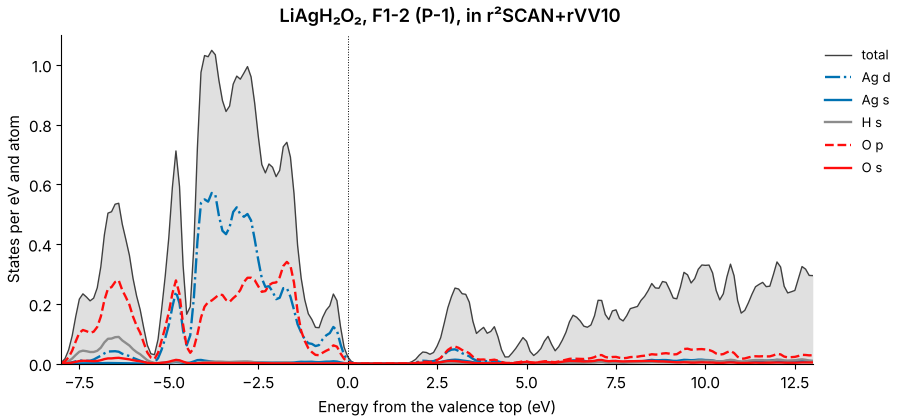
Density of states of F1-2, smeared by 0.1 eV. The gap on the k-mesh is 1.86 eV. The valence top has most weight on Ag d, and the conduction bottom on Ag d. No bands along a path were calculated for this cell of 36 atoms.

F1-39, an ordering of polymorph S1, has 36 atoms in the cell that was calculated.
Relaxed:
P1; a 3.124, b 5.335, c 20.376, α 93.4, β 90.7, γ 93.0
Li 0.914 0.456 0.702
Li 0.015 0.948 0.630
Li 0.602 0.053 0.965
Li 0.625 0.561 0.034
Li 0.584 0.312 0.372
Li 0.390 0.927 0.294
Ag 0.988 0.519 0.507
Ag 0.510 0.646 0.841
Ag 0.043 0.141 0.826
Ag 0.006 0.739 0.168
Ag 0.527 0.238 0.166
Ag 0.491 0.015 0.492
H 0.608 0.251 0.600
H 0.290 0.779 0.733
H 0.674 0.046 0.720
H 0.579 0.622 0.610
H 0.911 0.178 0.061
H 0.212 0.356 0.935
H 0.295 0.892 0.064
H 0.205 0.718 0.952
H 0.223 0.645 0.396
H 0.187 0.348 0.275
H 0.784 0.883 0.384
H 0.742 0.583 0.273
O 0.426 0.622 0.739
O 0.514 0.074 0.594
O 0.973 0.103 0.722
O 0.876 0.577 0.610
O 0.141 0.730 0.069
O 0.105 0.182 0.928
O 0.610 0.213 0.061
O 0.504 0.684 0.945
O 0.511 0.959 0.389
O 0.462 0.272 0.271
O 0.097 0.480 0.405
O 0.878 0.749 0.267
Li has 4 O at 1.85–2.09 Å; Ag has 2 O at 2.07–2.16 Å; H has 1 O at 0.97–0.98 Å.
By those neighbours, the Li polyhedra share corners and edges with one another and form chains and sheets; no two Ag share an anion; no two H share an anion. All the bonds between cations and anions together form a three-dimensional network.
Volume 9.40 Å³/atom. Energy +21.2 meV/atom above DFT's lowest, where the learned potential had +8.9 above its own lowest of these.
On the final k-mesh, 7×5×1, the largest force is 0.033 eV/Å.
The gap is 2.00 eV, and direct.
The valence top lies at k = (0.000, 0.000, 0.000) in the calculated cell's axes, and is 61% Ag d, 34% O p and 4% Ag s. Its inverse masses along x, y and z are 0.03, 2.63 and 0.53 per electron mass.
The conduction bottom lies at k = (0.000, 0.000, 0.000) in the calculated cell's axes, and is 46% Ag d, 22% O p, 17% O s and 10% Ag s. Its inverse masses along x, y and z are 0.84, 0.62 and 3.01 per electron mass.
The relaxation and the bands in r²SCAN+rVV10 took 3715 s on 60 CPU cores (Intel(R) Xeon(R) Processor), not counting earlier runs of it.
In our DFT code, on that code's own k-mesh, r²SCAN without rVV10 gives a gap of 2.04 eV and the hybrid with 24.9% exact exchange 4.03 eV. That share is 1/ε∞, with ε∞ = 4.01 from r²SCAN's linear response for S2, since this one's own ε∞ wasn't calculated. Adding the shift gives 4.00 eV.

F1-4, one ordering of polymorph S1, has 36 atoms in the cell that was calculated.
Its relaxation, from the learned potential's structure, with the volume in Å³/atom, the pressure in GPa, the largest force in eV/Å and the energy in meV/atom above the last step's:
9.591 -0.27 0.023 +0.02
9.400 +0.60 0.041 +0.41
9.561 -0.11 0.030 0.00
Relaxed:
P-1; a 3.122, b 5.497, c 20.225, α 89.0, β 88.5, γ 82.8
Li 2i 0.087 0.152 0.128
Li 2i 0.920 0.521 0.204
Li 2i 0.588 0.315 0.462
Ag 2i 0.047 0.177 0.329
Ag 1d 0.500 0.000 0.000
Ag 1c 0.000 0.500 0.000
Ag 2i 0.539 0.341 0.663
H 2i 0.325 0.554 0.110
H 2i 0.266 0.847 0.227
H 2i 0.753 0.820 0.107
H 2i 0.693 0.117 0.222
H 2i 0.245 0.989 0.439
H 2i 0.186 0.281 0.556
O 2i 0.623 0.989 0.101
O 2i 0.385 0.677 0.234
O 2i 0.044 0.500 0.105
O 2i 0.974 0.173 0.226
O 2i 0.532 0.665 0.440
O 2i 0.123 0.159 0.431
Li has 4 O at 1.87–2.04 Å; Ag has 2 O at 2.08–2.13 Å; H has 1 O at 0.97 Å.
By those neighbours, the Li polyhedra share corners and edges with one another and form chains; no two Ag share an anion; no two H share an anion. All the bonds between cations and anions together form a three-dimensional network.

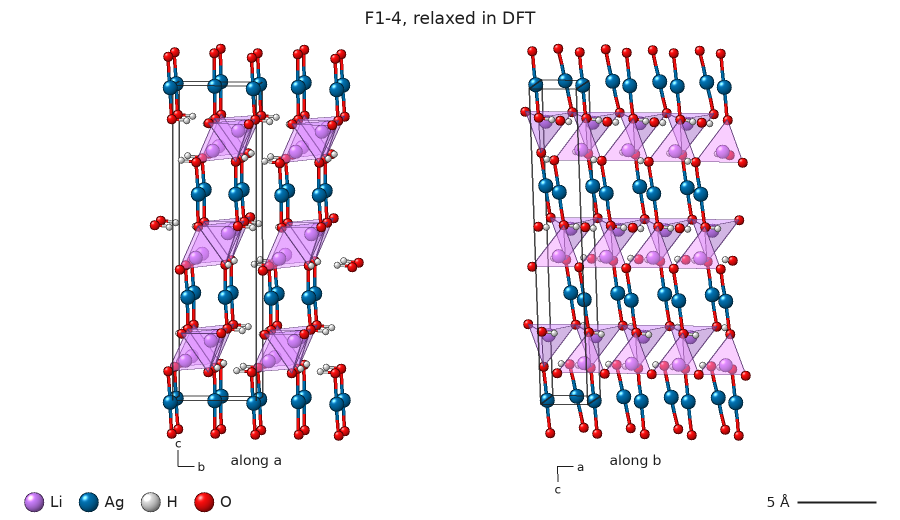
F1-4, relaxed in DFT, seen along a (left) and along b (right), with its conventional cell outlined. Polyhedra are drawn round Li.

Volume 9.56 Å³/atom. Energy +6.1 meV/atom above DFT's lowest, where the learned potential had +1.8 above its own lowest of these.
On the final k-mesh, 8×4×1, the largest force is 0.029 eV/Å.
The gap is 1.86 eV, and the smallest direct one 2.11 eV.
The valence top lies at k = (0.500, 0.500, 0.000) in the calculated cell's axes, and is 60% Ag d, 35% O p and 4% Ag s. Its inverse masses along x, y and z are 1.47, 0.87 and 0.63 per electron mass.
The conduction bottom lies at k = (0.000, 0.000, 0.000) in the calculated cell's axes, and is 46% Ag d, 21% O p, 17% O s and 10% Ag s. Its inverse masses along x, y and z are 0.86, 0.76 and 3.02 per electron mass.
The relaxation and the bands in r²SCAN+rVV10 took 551 s on 60 CPU cores (Intel(R) Xeon(R) Processor), not counting earlier runs of it.
In our DFT code, on that code's own k-mesh, r²SCAN without rVV10 gives a gap of 2.00 eV and the hybrid with 24.9% exact exchange 3.98 eV. That share is 1/ε∞, with ε∞ = 4.01 from r²SCAN's linear response for S2, since this one's own ε∞ wasn't calculated. Adding the shift gives 3.84 eV.
The density of states per eV and atom, smeared by 0.1 eV, against the energy in eV from the valence top. An orbital's share counts only what lies in the atoms' spheres. Energies with no states are left out. Columns: total, H s, O p, Ag d.
-7.8: 0.04 0.01 0.02 0.00
-7.6: 0.15 0.03 0.07 0.01
-7.4: 0.23 0.04 0.11 0.01
-7.2: 0.21 0.04 0.10 0.01
-7.0: 0.25 0.04 0.12 0.02
-6.8: 0.42 0.07 0.21 0.03
-6.6: 0.51 0.08 0.26 0.04
-6.4: 0.54 0.09 0.28 0.04
-6.2: 0.42 0.07 0.22 0.03
-6.0: 0.29 0.05 0.16 0.02
-5.8: 0.19 0.03 0.11 0.01
-5.6: 0.06 0.01 0.04 0.00
-5.4: 0.03 0.00 0.01 0.00
-5.2: 0.17 0.00 0.07 0.04
-5.0: 0.40 0.00 0.16 0.12
-4.8: 0.71 0.01 0.28 0.24
-4.6: 0.36 0.01 0.14 0.12
-4.4: 0.17 0.00 0.04 0.08
-4.2: 0.68 0.00 0.09 0.38
-4.0: 1.04 0.01 0.19 0.56
-3.8: 1.05 0.01 0.21 0.57
-3.6: 0.96 0.01 0.23 0.51
-3.4: 0.85 0.01 0.22 0.44
-3.2: 0.93 0.01 0.22 0.51
-3.0: 0.95 0.01 0.24 0.50
-2.8: 1.00 0.01 0.29 0.50
-2.6: 0.88 0.00 0.28 0.42
-2.4: 0.67 0.00 0.24 0.29
-2.2: 0.67 0.00 0.26 0.26
-2.0: 0.63 0.00 0.27 0.22
-1.8: 0.72 0.00 0.33 0.25
-1.6: 0.70 0.00 0.33 0.23
-1.4: 0.40 0.00 0.18 0.13
-1.2: 0.22 0.00 0.08 0.08
-1.0: 0.15 0.00 0.04 0.07
-0.8: 0.12 0.00 0.03 0.06
-0.6: 0.18 0.00 0.04 0.09
-0.4: 0.23 0.00 0.06 0.12
-0.2: 0.12 0.00 0.03 0.06
0.0: 0.02 0.00 0.01 0.01
1.8: 0.01 0.00 0.00 0.00
2.0: 0.03 0.00 0.00 0.01
2.2: 0.04 0.00 0.01 0.01
2.4: 0.04 0.00 0.01 0.01
2.6: 0.09 0.00 0.02 0.02
2.8: 0.19 0.00 0.05 0.04
3.0: 0.25 0.00 0.06 0.05
3.2: 0.23 0.00 0.04 0.03
3.4: 0.20 0.00 0.03 0.02
3.6: 0.10 0.00 0.01 0.01
3.8: 0.12 0.00 0.01 0.01
4.0: 0.11 0.00 0.01 0.01
4.2: 0.09 0.00 0.01 0.01
4.4: 0.02 0.00 0.00 0.00
4.6: 0.03 0.00 0.00 0.00
4.8: 0.07 0.00 0.01 0.00
5.0: 0.07 0.00 0.01 0.00
5.2: 0.03 0.00 0.00 0.00
5.4: 0.05 0.00 0.01 0.00
5.6: 0.09 0.00 0.01 0.01
5.8: 0.04 0.00 0.01 0.00
6.0: 0.08 0.00 0.01 0.00
6.2: 0.15 0.00 0.02 0.01
6.4: 0.15 0.00 0.02 0.01
6.6: 0.12 0.00 0.02 0.01
6.8: 0.13 0.00 0.02 0.01
7.0: 0.22 0.01 0.03 0.01
7.2: 0.16 0.00 0.02 0.01
7.4: 0.18 0.00 0.02 0.01
7.6: 0.15 0.00 0.02 0.01
7.8: 0.16 0.00 0.02 0.01
8.0: 0.19 0.00 0.02 0.01
8.2: 0.21 0.00 0.03 0.01
8.4: 0.25 0.00 0.03 0.01
8.6: 0.25 0.01 0.03 0.01
8.8: 0.28 0.00 0.03 0.01
9.0: 0.24 0.00 0.03 0.01
9.2: 0.22 0.00 0.03 0.01
9.4: 0.31 0.01 0.05 0.01
9.6: 0.27 0.01 0.05 0.01
9.8: 0.32 0.01 0.05 0.01
10.0: 0.33 0.01 0.05 0.01
10.2: 0.30 0.01 0.04 0.01
10.4: 0.21 0.01 0.03 0.01
10.6: 0.30 0.01 0.04 0.01
10.8: 0.28 0.01 0.03 0.01
11.0: 0.17 0.01 0.02 0.01
11.2: 0.21 0.01 0.02 0.01
11.4: 0.26 0.01 0.02 0.01
11.6: 0.27 0.01 0.02 0.01
11.8: 0.26 0.01 0.02 0.01
12.0: 0.34 0.01 0.03 0.01
12.2: 0.25 0.01 0.02 0.01
12.4: 0.24 0.01 0.02 0.01
12.6: 0.30 0.01 0.03 0.01
12.8: 0.31 0.01 0.03 0.01
13.0: 0.30 0.01 0.03 0.01

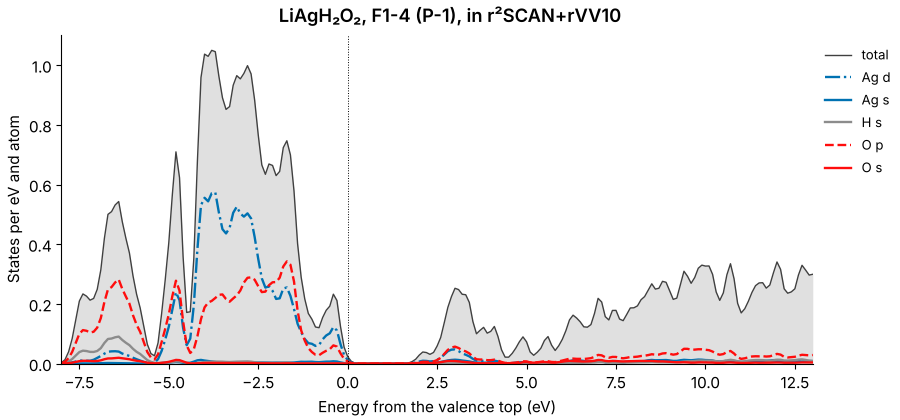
Density of states of F1-4, smeared by 0.1 eV. The gap on the k-mesh is 1.86 eV. The valence top has most weight on Ag d, and the conduction bottom on Ag d. No bands along a path were calculated for this cell of 36 atoms.

F1-40, an ordered state, assigned to no polymorph, has 36 atoms in the cell that was calculated.
Relaxed:
P1; a 3.096, b 5.566, c 20.253, α 86.9, β 86.9, γ 82.8
Li 0.117 0.480 0.294
Li 0.700 0.754 0.370
Li 0.624 0.344 0.962
Li 0.427 0.701 0.038
Li 0.987 0.580 0.704
Li 0.173 0.222 0.628
Ag 0.146 0.577 0.499
Ag 0.566 0.350 0.162
Ag 0.920 0.827 0.171
Ag 0.100 0.222 0.829
Ag 0.506 0.703 0.836
Ag 0.586 0.063 0.501
H 0.173 0.075 0.396
H 0.217 0.889 0.280
H 0.365 0.391 0.394
H 0.714 0.158 0.275
H 0.847 0.748 0.943
H 0.771 0.025 0.060
H 0.281 0.021 0.938
H 0.206 0.297 0.057
H 0.411 0.622 0.610
H 0.842 0.892 0.608
H 0.329 0.904 0.726
H 0.757 0.179 0.722
O 0.656 0.331 0.264
O 0.485 0.069 0.399
O 0.946 0.822 0.275
O 0.231 0.560 0.394
O 0.165 0.191 0.931
O 0.886 0.855 0.068
O 0.565 0.693 0.940
O 0.489 0.353 0.059
O 0.715 0.060 0.600
O 0.445 0.734 0.734
O 0.128 0.570 0.604
O 0.040 0.233 0.725
Li has 4 O at 1.86–2.15 Å; Ag has 2 O at 2.08–2.14 Å; H has 1 O at 0.97–0.98 Å.
By those neighbours, the Li polyhedra share corners and edges with one another and form chains; no two Ag share an anion; no two H share an anion. All the bonds between cations and anions together form a three-dimensional network.
Volume 9.59 Å³/atom. Energy +15.1 meV/atom above DFT's lowest, where the learned potential had +11.0 above its own lowest of these.
On the final k-mesh, 8×4×1, the largest force is 0.027 eV/Å.
The gap is 1.93 eV, and the smallest direct one 2.16 eV.
The valence top lies at k = (0.500, 0.500, 0.000) in the calculated cell's axes, and is 60% Ag d, 35% O p and 4% Ag s. Its inverse masses along x, y and z are 1.36, 0.44 and 0.19 per electron mass.
The conduction bottom lies at k = (0.000, 0.000, 0.000) in the calculated cell's axes, and is 46% Ag d, 21% O p, 17% O s and 10% Ag s. Its inverse masses along x, y and z are 0.86, 0.81 and 2.98 per electron mass.
The relaxation and the bands in r²SCAN+rVV10 took 13.77 CPU core-hours.
In our DFT code, on that code's own k-mesh, r²SCAN without rVV10 gives a gap of 2.02 eV and the hybrid with 24.9% exact exchange 4.00 eV. That share is 1/ε∞, with ε∞ = 4.01 from r²SCAN's linear response for S2, since this one's own ε∞ wasn't calculated. Adding the shift gives 3.91 eV.

F1-5, an ordering of polymorph S1, has 36 atoms in the cell that was calculated.
Its relaxation, from the learned potential's structure, with the volume in Å³/atom, the pressure in GPa, the largest force in eV/Å and the energy in meV/atom above the last step's:
9.576 -0.21 0.026 -0.01
9.386 +0.69 0.033 +0.44
9.562 -0.11 0.026 0.00
Relaxed:
P-1; a 3.122, b 5.498, c 20.224, α 89.0, β 88.5, γ 82.8
Li 2i 0.083 0.479 0.296
Li 2i 0.911 0.849 0.372
Li 2i 0.586 0.315 0.962
Ag 1g 0.000 0.500 0.500
Ag 2i 0.542 0.341 0.163
Ag 2i 0.956 0.822 0.171
Ag 1f 0.500 0.000 0.500
H 2i 0.308 0.883 0.278
H 2i 0.245 0.180 0.393
H 2i 0.736 0.153 0.273
H 2i 0.675 0.446 0.391
H 2i 0.813 0.719 0.943
H 2i 0.756 0.011 0.061
O 2i 0.618 0.323 0.266
O 2i 0.375 0.011 0.399
O 2i 0.028 0.827 0.274
O 2i 0.955 0.501 0.395
O 2i 0.121 0.159 0.931
O 2i 0.531 0.664 0.940
Li has 4 O at 1.87–2.04 Å; Ag has 2 O at 2.08–2.13 Å; H has 1 O at 0.97 Å.
By those neighbours, the Li polyhedra share corners and edges with one another and form chains; no two Ag share an anion; no two H share an anion. All the bonds between cations and anions together form a three-dimensional network.

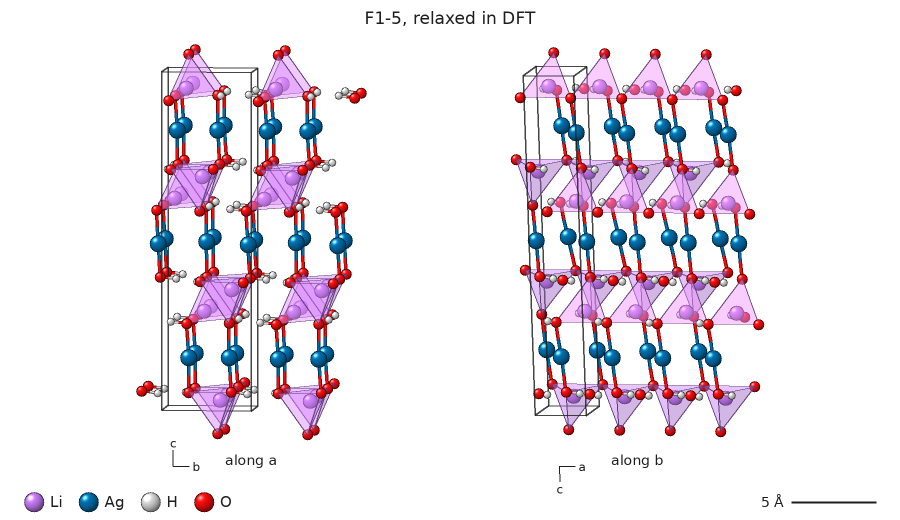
F1-5, relaxed in DFT, seen along a (left) and along b (right), with its conventional cell outlined. Polyhedra are drawn round Li.

Volume 9.56 Å³/atom. Energy +6.1 meV/atom above DFT's lowest, where the learned potential had +1.8 above its own lowest of these.
On the final k-mesh, 8×4×1, the largest force is 0.028 eV/Å.
The gap is 1.86 eV, and the smallest direct one 2.11 eV.
The valence top lies at k = (0.500, 0.500, 0.000) in the calculated cell's axes, and is 60% Ag d, 35% O p and 4% Ag s. Its inverse masses along x, y and z are 1.46, 0.87 and 0.64 per electron mass.
The conduction bottom lies at k = (0.000, 0.000, 0.000) in the calculated cell's axes, and is 46% Ag d, 21% O p, 17% O s and 10% Ag s. Its inverse masses along x, y and z are 0.86, 0.76 and 3.01 per electron mass.
The relaxation and the bands in r²SCAN+rVV10 took 528 s on 60 CPU cores (Intel(R) Xeon(R) Processor), not counting earlier runs of it.
In our DFT code, on that code's own k-mesh, r²SCAN without rVV10 gives a gap of 2.00 eV and the hybrid with 24.9% exact exchange 3.98 eV. That share is 1/ε∞, with ε∞ = 4.01 from r²SCAN's linear response for S2, since this one's own ε∞ wasn't calculated. Adding the shift gives 3.84 eV.
The density of states per eV and atom, smeared by 0.1 eV, against the energy in eV from the valence top. An orbital's share counts only what lies in the atoms' spheres. Energies with no states are left out. Columns: total, H s, O p, Ag d.
-7.8: 0.04 0.01 0.02 0.00
-7.6: 0.15 0.03 0.07 0.01
-7.4: 0.23 0.04 0.11 0.01
-7.2: 0.21 0.04 0.10 0.01
-7.0: 0.25 0.04 0.12 0.02
-6.8: 0.42 0.07 0.20 0.03
-6.6: 0.51 0.08 0.26 0.04
-6.4: 0.55 0.09 0.28 0.04
-6.2: 0.42 0.07 0.23 0.03
-6.0: 0.29 0.05 0.16 0.02
-5.8: 0.19 0.03 0.11 0.01
-5.6: 0.07 0.01 0.04 0.00
-5.4: 0.03 0.00 0.01 0.00
-5.2: 0.17 0.00 0.07 0.04
-5.0: 0.40 0.00 0.16 0.12
-4.8: 0.71 0.01 0.28 0.24
-4.6: 0.36 0.01 0.14 0.12
-4.4: 0.17 0.00 0.04 0.08
-4.2: 0.67 0.00 0.09 0.38
-4.0: 1.04 0.01 0.19 0.56
-3.8: 1.05 0.01 0.21 0.57
-3.6: 0.96 0.01 0.23 0.51
-3.4: 0.85 0.01 0.22 0.44
-3.2: 0.93 0.01 0.22 0.51
-3.0: 0.96 0.01 0.24 0.51
-2.8: 1.00 0.01 0.29 0.50
-2.6: 0.88 0.00 0.28 0.42
-2.4: 0.67 0.00 0.24 0.29
-2.2: 0.66 0.00 0.26 0.26
-2.0: 0.63 0.00 0.27 0.22
-1.8: 0.72 0.00 0.32 0.25
-1.6: 0.70 0.00 0.33 0.23
-1.4: 0.41 0.00 0.18 0.14
-1.2: 0.22 0.00 0.08 0.08
-1.0: 0.15 0.00 0.04 0.07
-0.8: 0.12 0.00 0.03 0.06
-0.6: 0.18 0.00 0.04 0.09
-0.4: 0.23 0.00 0.06 0.12
-0.2: 0.13 0.00 0.03 0.07
0.0: 0.02 0.00 0.01 0.01
1.8: 0.01 0.00 0.00 0.00
2.0: 0.03 0.00 0.00 0.01
2.2: 0.04 0.00 0.01 0.01
2.4: 0.04 0.00 0.01 0.01
2.6: 0.09 0.00 0.02 0.02
2.8: 0.19 0.00 0.05 0.04
3.0: 0.25 0.00 0.06 0.05
3.2: 0.23 0.00 0.05 0.03
3.4: 0.21 0.00 0.03 0.02
3.6: 0.10 0.00 0.01 0.01
3.8: 0.12 0.00 0.01 0.01
4.0: 0.11 0.00 0.01 0.01
4.2: 0.09 0.00 0.01 0.01
4.4: 0.02 0.00 0.00 0.00
4.6: 0.03 0.00 0.00 0.00
4.8: 0.07 0.00 0.01 0.00
5.0: 0.07 0.00 0.01 0.00
5.2: 0.03 0.00 0.00 0.00
5.4: 0.05 0.00 0.01 0.00
5.6: 0.09 0.00 0.01 0.01
5.8: 0.04 0.00 0.01 0.00
6.0: 0.08 0.00 0.01 0.00
6.2: 0.15 0.00 0.02 0.01
6.4: 0.15 0.00 0.02 0.01
6.6: 0.12 0.00 0.02 0.01
6.8: 0.13 0.00 0.02 0.01
7.0: 0.22 0.01 0.03 0.01
7.2: 0.16 0.00 0.02 0.01
7.4: 0.18 0.00 0.02 0.01
7.6: 0.15 0.00 0.02 0.01
7.8: 0.16 0.00 0.02 0.01
8.0: 0.19 0.00 0.02 0.01
8.2: 0.21 0.00 0.03 0.01
8.4: 0.25 0.00 0.03 0.01
8.6: 0.25 0.01 0.03 0.01
8.8: 0.28 0.00 0.03 0.01
9.0: 0.24 0.00 0.03 0.01
9.2: 0.22 0.00 0.03 0.01
9.4: 0.31 0.01 0.05 0.01
9.6: 0.27 0.01 0.05 0.01
9.8: 0.32 0.01 0.05 0.01
10.0: 0.33 0.01 0.05 0.01
10.2: 0.30 0.01 0.04 0.01
10.4: 0.21 0.01 0.03 0.01
10.6: 0.30 0.01 0.04 0.01
10.8: 0.28 0.01 0.03 0.01
11.0: 0.17 0.01 0.02 0.01
11.2: 0.21 0.01 0.02 0.01
11.4: 0.26 0.01 0.02 0.01
11.6: 0.27 0.01 0.02 0.01
11.8: 0.26 0.01 0.02 0.01
12.0: 0.34 0.01 0.03 0.01
12.2: 0.25 0.01 0.02 0.01
12.4: 0.24 0.01 0.02 0.01
12.6: 0.29 0.01 0.03 0.01
12.8: 0.31 0.01 0.03 0.01
13.0: 0.30 0.01 0.03 0.01

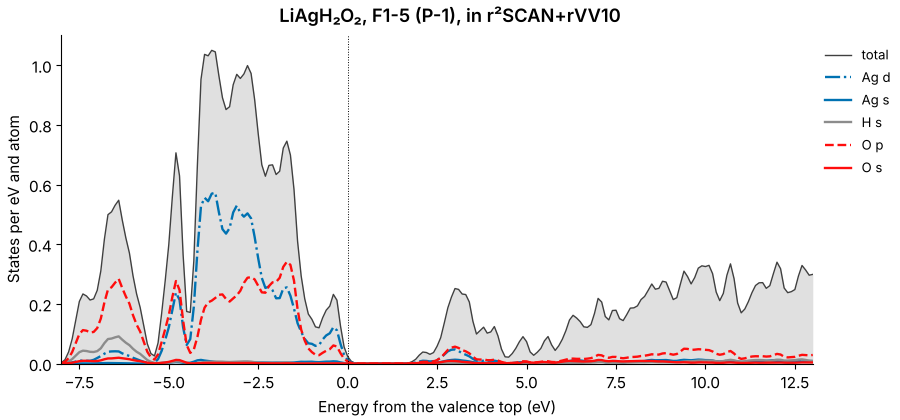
Density of states of F1-5, smeared by 0.1 eV. The gap on the k-mesh is 1.86 eV. The valence top has most weight on Ag d, and the conduction bottom on Ag d. No bands along a path were calculated for this cell of 36 atoms.

F1-7, an ordered state, has 36 atoms in the cell that was calculated.
Relaxed:
P1; a 3.124, b 5.478, c 20.154, α 88.8, β 88.2, γ 83.3
Li 0.116 0.512 0.296
Li 0.947 0.884 0.371
Li 0.113 0.839 0.962
Li 0.947 0.210 0.038
Li 0.939 0.546 0.704
Li 0.108 0.176 0.629
Ag 0.026 0.529 0.500
Ag 0.531 0.362 0.167
Ag 0.029 0.861 0.167
Ag 0.028 0.193 0.833
Ag 0.526 0.692 0.833
Ag 0.527 0.029 0.500
H 0.352 0.917 0.276
H 0.287 0.214 0.392
H 0.777 0.182 0.275
H 0.709 0.480 0.390
H 0.774 0.509 0.941
H 0.707 0.807 0.057
H 0.350 0.243 0.943
H 0.285 0.541 0.058
H 0.344 0.580 0.610
H 0.769 0.846 0.608
H 0.280 0.876 0.725
H 0.704 0.142 0.724
O 0.650 0.351 0.268
O 0.413 0.045 0.399
O 0.072 0.860 0.272
O 0.989 0.536 0.395
O 0.070 0.187 0.939
O 0.988 0.862 0.062
O 0.647 0.678 0.935
O 0.412 0.372 0.066
O 0.642 0.015 0.601
O 0.405 0.707 0.732
O 0.065 0.524 0.605
O 0.984 0.198 0.728
Li has 4 O at 1.87–2.03 Å; Ag has 2 O at 2.08–2.13 Å; H has 1 O at 0.97 Å.
By those neighbours, the Li polyhedra share corners and edges with one another and form chains; no two Ag share an anion; no two H share an anion. All the bonds between cations and anions together form a three-dimensional network.
Volume 9.51 Å³/atom. Energy +8.4 meV/atom above DFT's lowest, where the learned potential had +4.8 above its own lowest of these.
On the final k-mesh, 7×4×1, the largest force is 0.032 eV/Å.
The gap is 1.94 eV, and the smallest direct one 2.13 eV.
The valence top lies at k = (0.429, 0.250, 0.000) in the calculated cell's axes, and is 59% Ag d, 36% O p and 4% Ag s. Its inverse masses along x, y and z are 0.94, 0.43 and 0.64 per electron mass.
The conduction bottom lies at k = (0.000, 0.000, 0.000) in the calculated cell's axes, and is 46% Ag d, 22% O p, 17% O s and 10% Ag s. Its inverse masses along x, y and z are 0.84, 0.53 and 3.03 per electron mass.
The relaxation and the bands in r²SCAN+rVV10 took 713 s on 60 CPU cores (Intel(R) Xeon(R) Processor).
In our DFT code, on that code's own k-mesh, r²SCAN without rVV10 gives a gap of 1.99 eV and the hybrid with 24.9% exact exchange 3.96 eV. That share is 1/ε∞, with ε∞ = 4.01 from r²SCAN's linear response for S2, since this one's own ε∞ wasn't calculated. Adding the shift gives 3.91 eV.

F1-81, an ordering of polymorph S1, has 36 atoms in the cell that was calculated.
The relaxation didn't finish. Its last structure:
P1; a 3.105, b 5.572, c 20.232, α 89.5, β 89.6, γ 81.6
Li 0.106 0.483 0.295
Li 0.975 0.868 0.371
Li 0.580 0.312 0.962
Li 0.413 0.683 0.037
Li 0.545 0.636 0.630
Li 0.389 0.010 0.706
Ag 0.090 0.510 0.497
Ag 0.561 0.347 0.163
Ag 0.962 0.827 0.169
Ag 0.985 0.164 0.833
Ag 0.477 0.662 0.833
Ag 0.466 0.987 0.504
H 0.350 0.862 0.274
H 0.353 0.187 0.394
H 0.769 0.161 0.272
H 0.474 0.524 0.390
H 0.813 0.707 0.943
H 0.759 0.011 0.059
H 0.239 0.981 0.941
H 0.193 0.286 0.056
H 0.201 0.309 0.607
H 0.144 0.617 0.724
H 0.785 0.033 0.614
H 0.720 0.343 0.726
O 0.646 0.329 0.265
O 0.434 0.014 0.402
O 0.050 0.831 0.272
O 0.162 0.526 0.393
O 0.119 0.150 0.934
O 0.874 0.841 0.067
O 0.529 0.657 0.938
O 0.474 0.340 0.059
O 0.503 0.981 0.608
O 0.428 0.666 0.729
O 0.081 0.479 0.600
O 0.850 0.175 0.733
Li has 4 O at 1.86–2.04 Å; Ag has 2 O at 2.08–2.13 Å; H has 1 O at 0.97 Å.
By those neighbours, the Li polyhedra share corners and edges with one another and form chains; no two Ag share an anion; no two H share an anion. All the bonds between cations and anions together form a three-dimensional network.
Volume 9.62 Å³/atom. Energy +9.1 meV/atom above DFT's lowest, where the learned potential had +13.0 above its own lowest of these.
On the final k-mesh, 8×4×1, the largest force is 0.185 eV/Å.
The gap is 1.86 eV, and the smallest direct one 2.15 eV.
The valence top lies at k = (0.500, 0.500, 0.000) in the calculated cell's axes, and is 60% Ag d, 35% O p and 4% Ag s. Its inverse masses along x, y and z are 1.51, 0.71 and 0.25 per electron mass.
The conduction bottom lies at k = (0.000, 0.000, 0.000) in the calculated cell's axes, and is 46% Ag d, 21% O p, 17% O s and 10% Ag s. Its inverse masses along x, y and z are 0.86, 0.74 and 2.98 per electron mass.
The relaxation and the bands in r²SCAN+rVV10 took 7510 s on 60 CPU cores (Intel(R) Xeon(R) Processor).
In our DFT code, on that code's own k-mesh, r²SCAN without rVV10 gives a gap of 1.99 eV and the hybrid with 24.9% exact exchange 3.96 eV. That share is 1/ε∞, with ε∞ = 4.01 from r²SCAN's linear response for S2, since this one's own ε∞ wasn't calculated. Adding the shift gives 3.83 eV.

F1-SQS, a special quasirandom structure of polymorph S1, has 36 atoms in the cell that was calculated.
Relaxed:
P1; a 3.541, b 4.855, c 20.136, α 85.3, β 89.3, γ 85.1
Li 0.916 0.501 0.293
Li 0.461 0.326 0.050
Li 0.929 0.165 0.966
Li 0.461 0.854 0.954
Li 0.929 0.639 0.035
Li 0.921 0.792 0.633
Ag 0.001 0.465 0.498
Ag 0.449 0.672 0.167
Ag 0.952 0.181 0.160
Ag 0.991 0.778 0.837
Ag 0.494 0.276 0.835
Ag 0.515 0.969 0.502
H 0.838 0.153 0.391
H 0.722 0.053 0.275
H 0.825 0.821 0.390
H 0.277 0.847 0.276
H 0.270 0.495 0.379
H 0.272 0.463 0.940
H 0.273 0.922 0.060
H 0.704 0.355 0.607
H 0.706 0.185 0.711
H 0.267 0.135 0.609
H 0.313 0.059 0.727
H 0.246 0.655 0.724
O 0.410 0.662 0.272
O 0.673 0.999 0.399
O 0.949 0.142 0.263
O 0.008 0.493 0.393
O 0.972 0.772 0.939
O 0.973 0.231 0.057
O 0.423 0.280 0.940
O 0.420 0.738 0.058
O 0.411 0.954 0.604
O 0.457 0.236 0.730
O 0.945 0.433 0.602
O 0.066 0.811 0.733
Li has 3 or 4 O at 1.83–2.14 Å; Ag has 2 O at 2.06–2.19 Å; H has 1 O at 0.97–1.04 Å.
By those neighbours, the Li polyhedra share corners and edges with one another and form chains and sheets; no two Ag share an anion; the H polyhedra share corners with one another and form isolated groups. All the bonds between cations and anions together form a three-dimensional network.
Volume 9.55 Å³/atom. Energy +85.0 meV/atom above DFT's lowest, where the learned potential had +85.2 above its own lowest of these.
On the final k-mesh, 7×5×1, the largest force is 0.035 eV/Å.
The gap is 1.36 eV, and direct.
The valence top lies at k = (0.000, 0.000, 0.000) in the calculated cell's axes, and is 58% Ag d and 37% O p. Its inverse masses along x, y and z are 0.24, 2.05 and -0.01 per electron mass.
The conduction bottom lies at k = (0.000, 0.000, 0.000) in the calculated cell's axes, and is 45% Ag d, 24% O p, 16% O s and 10% Ag s. Its inverse masses along x, y and z are 0.80, 0.71 and 2.15 per electron mass.
The relaxation and the bands in r²SCAN+rVV10 took 17.27 CPU core-hours.
In our DFT code, on that code's own k-mesh, r²SCAN without rVV10 gives a gap of 1.39 eV and the hybrid with 24.9% exact exchange 3.28 eV. That share is 1/ε∞, with ε∞ = 4.01 from r²SCAN's linear response for S2, since this one's own ε∞ wasn't calculated. Adding the shift gives 3.25 eV.
